# Local structure and the atoms' vibrations: Zn5SbSe4SCl3, polymorph F3

The nominal charges in Zn5SbSe4SCl3 are Zn +2, Sb +3, Se -2, S -2 and Cl -1.

The phonons here are calculated in the learned interatomic potential that was used for the structure search.

Total scattering and X-ray absorption fine structure see distances between atoms, blurred by vibration. Neighbours tend to move together, so the blur is less than their separate motions would give. For two atoms joined by the unit vector d, the mean square relative displacement is σ² = d·U₁·d + d·U₂·d − 2⟨(d·u₁)(d·u₂)⟩, where U is an atom's own mean square displacement and the last term is summed over all the phonons with their phases.

Polymorph F3 is an ensemble of orderings. This covers ordering F3-1 (Pm, 14 atoms), ordering F3-2 (P1, 28 atoms) and ordering F3-6 (P1, 28 atoms), which stand for 54%, 38% and 7% of its weight at 300 K, each for itself and for any uncalculated orderings that are assigned to it.

## Ordering F3-1

The phonons are the learned potential's, from a supercell of 1568 atoms and a mesh of 20×12×6 wave vectors. Distances are those of its static structure, with no thermal expansion.

### Near contacts

Each row is a set of contacts that symmetry makes equal, in the first shell of its two elements. Two elements are listed if their shortest distance is within 1.25 times the larger of their nearest-neighbour distances. A shell ends at the widest gap in their distances that begins within 1.35 times the shortest. σ² is in Å². The last column is the share of the two atoms' separate motion at 300 K that their moving together removes.

| Pair | Length (Å) | In the primitive cell | σ² at 20 K | σ² at 100 K | σ² at 200 K | σ² at 300 K | σ² at 450 K | σ² at 600 K | Correlation |
| --- | --- | --- | --- | --- | --- | --- | --- | --- | --- |
| Zn–S | 2.319 | 1 | 0.0026 | 0.0028 | 0.0037 | 0.0048 | 0.0067 | 0.0087 | 86% |
| Zn–S | 2.346 | 2 | 0.0028 | 0.0031 | 0.0040 | 0.0053 | 0.0075 | 0.0098 | 80% |
| Zn–S | 2.349 | 1 | 0.0028 | 0.0030 | 0.0040 | 0.0053 | 0.0075 | 0.0097 | 78% |
| Zn–Cl | 2.287 | 1 | 0.0027 | 0.0029 | 0.0037 | 0.0049 | 0.0069 | 0.0089 | 87% |
| Zn–Cl | 2.293 | 1 | 0.0027 | 0.0029 | 0.0038 | 0.0050 | 0.0070 | 0.0092 | 84% |
| Zn–Cl | 2.313 | 1 | 0.0028 | 0.0031 | 0.0041 | 0.0054 | 0.0077 | 0.0100 | 85% |
| Zn–Cl | 2.321 | 2 | 0.0029 | 0.0032 | 0.0042 | 0.0057 | 0.0081 | 0.0105 | 82% |
| Zn–Cl | 2.350 | 1 | 0.0031 | 0.0035 | 0.0049 | 0.0066 | 0.0094 | 0.0124 | 82% |
| Zn–Se | 2.407 | 2 | 0.0021 | 0.0024 | 0.0034 | 0.0046 | 0.0067 | 0.0087 | 81% |
| Zn–Se | 2.428 | 2 | 0.0022 | 0.0025 | 0.0035 | 0.0048 | 0.0070 | 0.0091 | 82% |
| Zn–Se | 2.435 | 1 | 0.0022 | 0.0026 | 0.0038 | 0.0052 | 0.0075 | 0.0099 | 89% |
| Zn–Se | 2.440 | 1 | 0.0022 | 0.0025 | 0.0036 | 0.0050 | 0.0072 | 0.0095 | 80% |
| Zn–Se | 2.445 | 1 | 0.0022 | 0.0026 | 0.0037 | 0.0051 | 0.0073 | 0.0096 | 83% |
| Zn–Se | 2.463 | 1 | 0.0024 | 0.0028 | 0.0041 | 0.0057 | 0.0083 | 0.0109 | 83% |
| Zn–Se | 2.469 | 2 | 0.0024 | 0.0028 | 0.0041 | 0.0057 | 0.0082 | 0.0108 | 80% |
| Sb–Se | 2.557 | 1 | 0.0015 | 0.0017 | 0.0023 | 0.0031 | 0.0044 | 0.0058 | 88% |
| Sb–Se | 2.660 | 2 | 0.0019 | 0.0022 | 0.0034 | 0.0048 | 0.0069 | 0.0091 | 83% |
| Sb–Se | 3.296 | 2 | 0.0034 | 0.0064 | 0.0117 | 0.0172 | 0.0255 | 0.0339 | 39% |

Where a shell is narrow, a measurement sees its thermal σ² and the static variance of its lengths added together. By kind, and split at any gap of over 0.2 Å, these are:

| Pair | Contacts in the primitive cell | Mean length (Å) | Static variance (Å²) | Thermal σ² at 20 K (Å²) | At 300 K | Range of lengths (Å) | Range of σ² at 300 K |
| --- | --- | --- | --- | --- | --- | --- | --- |
| Zn–S | 4 | 2.340 | 0.0001 | 0.0027 | 0.0052 | 2.319 to 2.349 | 0.0048 to 0.0053 |
| Zn–Cl | 6 | 2.314 | 0.0004 | 0.0029 | 0.0055 | 2.287 to 2.350 | 0.0049 to 0.0066 |
| Zn–Se | 10 | 2.439 | 0.0005 | 0.0023 | 0.0051 | 2.407 to 2.469 | 0.0046 to 0.0057 |
| Sb–Se from 2.56 Å | 3 | 2.626 | 0.0024 | 0.0018 | 0.0042 | 2.557 to 2.660 | 0.0031 to 0.0048 |
| Sb–Se from 3.30 Å | 2 | 3.296 | 0.0000 | 0.0034 | 0.0172 | 3.296 to 3.296 | 0.0172 to 0.0172 |

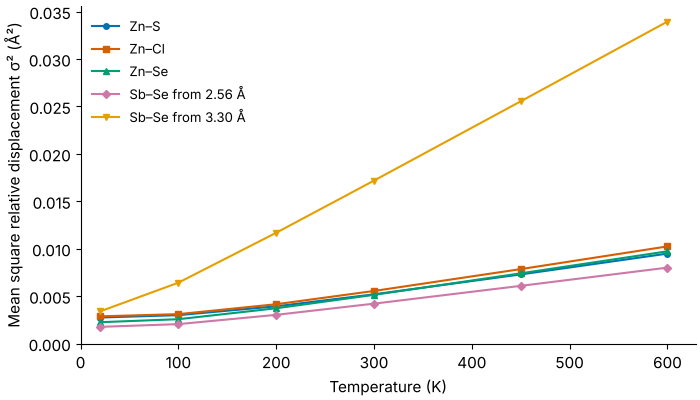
The mean σ² of each kind of near contact in ordering F3-1. A stiff bond has a small value that rises slowly.

### Pair distribution

Every pair within 13.5 Å adds a Gaussian of variance σ² at its distance. With ρᵢⱼ(r) the pairs of two elements per Å and per atom, each counted from both of its atoms, ρ the atoms per Å³ and w an element's weight, G(r) = Σ wᵢ·wⱼ·ρᵢⱼ(r)/(⟨w⟩²·r) − 4πr·ρ. Here ρ = 1/24.531. For X-rays w is taken as the atomic number, and for neutrons it is the natural element's scattering length in pymatgen's table. At 300 K, in 1/Å²:

| r (Å) | X-rays | neutrons |
| --- | --- | --- |
| 1.20 | −0.61 | −0.61 |
| 1.30 | −0.67 | −0.67 |
| 1.40 | −0.72 | −0.72 |
| 1.50 | −0.77 | −0.77 |
| 1.60 | −0.82 | −0.82 |
| 1.70 | −0.87 | −0.87 |
| 1.80 | −0.92 | −0.92 |
| 1.90 | −0.97 | −0.97 |
| 2.00 | −1.02 | −1.02 |
| 2.10 | −1.05 | −1.03 |
| 2.20 | −0.56 | −0.27 |
| 2.30 | 1.38 | 1.91 |
| 2.40 | 3.35 | 2.79 |
| 2.50 | 2.07 | 1.14 |
| 2.60 | 0.55 | −0.38 |
| 2.70 | −0.26 | −0.89 |
| 2.80 | −1.27 | −1.36 |
| 2.90 | −1.48 | −1.48 |
| 3.00 | −1.49 | −1.51 |
| 3.10 | −1.38 | −1.48 |
| 3.20 | −1.15 | −1.36 |
| 3.30 | −0.94 | −1.17 |
| 3.40 | −0.83 | −0.92 |
| 3.50 | −0.52 | −0.44 |
| 3.60 | 0.05 | 0.37 |
| 3.70 | 0.97 | 1.54 |
| 3.80 | 2.61 | 3.03 |
| 3.90 | 3.82 | 3.76 |
| 4.00 | 2.90 | 2.70 |
| 4.10 | 0.91 | 1.02 |
| 4.20 | −0.43 | 0.03 |
| 4.30 | −0.73 | −0.14 |
| 4.40 | −0.32 | 0.17 |
| 4.50 | 0.27 | 0.47 |
| 4.60 | 0.54 | 0.40 |
| 4.70 | 0.15 | −0.12 |
| 4.80 | −0.63 | −0.81 |
| 4.90 | −1.22 | −1.29 |
| 5.00 | −1.43 | −1.45 |
| 5.10 | −1.39 | −1.35 |
| 5.20 | −1.20 | −1.08 |
| 5.30 | −0.93 | −0.75 |
| 5.40 | −0.53 | −0.43 |
| 5.50 | −0.04 | −0.14 |
| 5.60 | 0.32 | 0.05 |
| 5.70 | 0.34 | 0.10 |
| 5.80 | 0.20 | 0.10 |
| 5.90 | 0.30 | 0.23 |
| 6.00 | 0.60 | 0.36 |
| 6.10 | 0.50 | 0.10 |
| 6.20 | −0.09 | −0.42 |
| 6.30 | −0.57 | −0.63 |
| 6.40 | −0.62 | −0.40 |
| 6.50 | −0.46 | 0.01 |
| 6.60 | −0.12 | 0.40 |
| 6.70 | 0.31 | 0.67 |
| 6.80 | 0.42 | 0.64 |
| 6.90 | −0.01 | 0.25 |
| 7.00 | −0.55 | −0.19 |
| 7.10 | −0.74 | −0.38 |
| 7.20 | −0.49 | −0.22 |
| 7.30 | 0.20 | 0.34 |
| 7.40 | 1.17 | 1.13 |
| 7.50 | 1.72 | 1.49 |
| 7.60 | 1.47 | 1.14 |
| 7.70 | 1.00 | 0.59 |
| 7.80 | 0.77 | 0.28 |
| 7.90 | 0.55 | 0.06 |
| 8.00 | 0.19 | −0.15 |

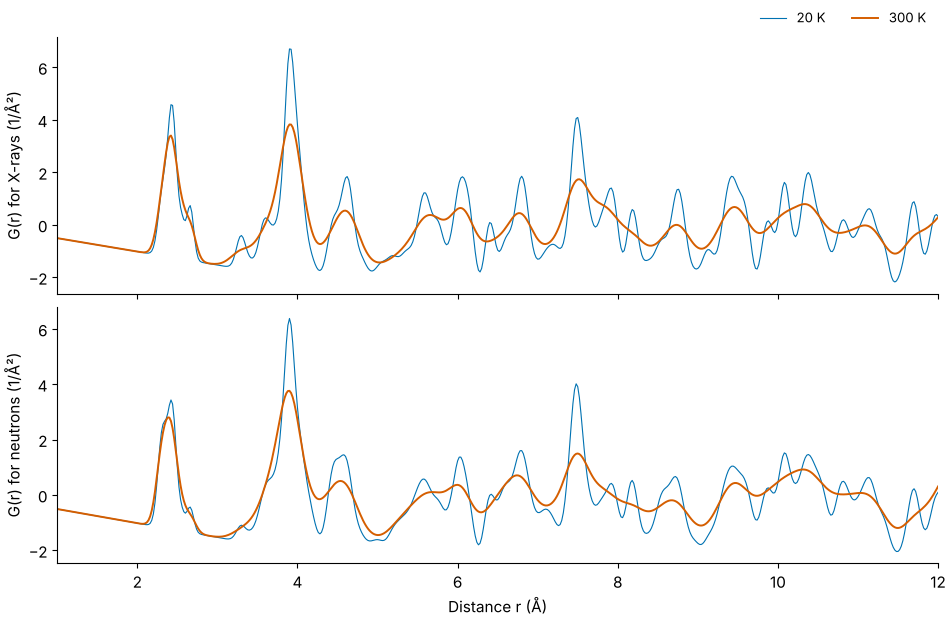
The reduced pair distribution function of ordering F3-1 at 20 and 300 K, weighted for X-rays and for neutrons. The peaks' widths come from harmonic vibration alone, with no instrument's blur.

### Kinetic energies and isotopes

An atom's kinetic energy K is half of its share of every mode's energy, and its mean force constant is its mass times its mean square angular frequency. K exceeds the classical 3kT/2 by an amount that, when hot, goes as the force constant over the mass, so among one element's sites the stiffest draws the heavy isotopes most. Modes too soft to count elsewhere are given their classical energy here. For a nominal isotope one unit heavier than the element's mean mass m, whether or not it has one, ln β = (K/kT − 3/2)/(m + 1), to first order in the mass. For the first site below at 300 K that is (44.945/25.852 − 1.5)/(32.06 + 1) = 7.22×10⁻³. Between two phases at equilibrium the difference of their 1000 ln β is the vibrational part of the fractionation, per thousand. In the heaviest elements the nucleus's size matters more.

| Element | Atoms | Nearest neighbour (Å) | K at 20 K (meV) | K at 300 K | K at 600 K | Force constant (N/m) | 1000 ln β at 300 K | At 600 K |
| --- | --- | --- | --- | --- | --- | --- | --- | --- |
| S | 1 | 2.319 | 26.063 | 44.945 | 80.726 | 163 | 7.22 | 1.85 |
| Cl | 1 | 2.321 | 15.794 | 41.422 | 78.901 | 76 | 2.81 | 0.71 |
| Cl | 1 | 2.293 | 15.380 | 41.386 | 78.884 | 75 | 2.77 | 0.70 |
| Cl | 1 | 2.287 | 15.994 | 41.584 | 78.986 | 81 | 2.98 | 0.76 |
| Zn | 1 | 2.287 | 13.842 | 40.978 | 78.676 | 117 | 1.28 | 0.33 |
| Zn | 1 | 2.350 | 14.105 | 40.862 | 78.612 | 110 | 1.21 | 0.31 |
| Zn | 1 | 2.435 | 14.168 | 40.845 | 78.602 | 109 | 1.20 | 0.30 |
| Zn | 1 | 2.293 | 14.237 | 40.972 | 78.671 | 116 | 1.28 | 0.33 |
| Zn | 1 | 2.313 | 14.339 | 40.978 | 78.673 | 116 | 1.28 | 0.33 |
| Se | 1 | 2.407 | 13.765 | 40.792 | 78.576 | 128 | 0.97 | 0.25 |
| Se | 1 | 2.469 | 14.346 | 40.874 | 78.617 | 133 | 1.01 | 0.26 |
| Se | 1 | 2.428 | 15.574 | 41.201 | 78.784 | 154 | 1.17 | 0.30 |
| Se | 1 | 2.445 | 13.840 | 40.693 | 78.524 | 122 | 0.93 | 0.23 |
| Sb | 1 | 2.557 | 11.204 | 40.202 | 78.276 | 140 | 0.45 | 0.11 |

## Ordering F3-2

The phonons are the learned potential's, from a supercell of 1736 atoms and a mesh of 10×10×6 wave vectors. Distances are those of its static structure, with no thermal expansion.

### Near contacts

Each row is a set of contacts that symmetry makes equal, in the first shell of its two elements. Two elements are listed if their shortest distance is within 1.25 times the larger of their nearest-neighbour distances. A shell ends at the widest gap in their distances that begins within 1.35 times the shortest. σ² is in Å². The last column is the share of the two atoms' separate motion at 300 K that their moving together removes.

| Pair | Length (Å) | In the primitive cell | σ² at 20 K | σ² at 100 K | σ² at 200 K | σ² at 300 K | σ² at 450 K | σ² at 600 K | Correlation |
| --- | --- | --- | --- | --- | --- | --- | --- | --- | --- |
| Zn–S | 2.320 | 1 | 0.0026 | 0.0029 | 0.0037 | 0.0048 | 0.0068 | 0.0088 | 85% |
| Zn–S | 2.336 | 1 | 0.0027 | 0.0030 | 0.0039 | 0.0051 | 0.0072 | 0.0094 | 81% |
| Zn–S | 2.339 | 1 | 0.0028 | 0.0030 | 0.0039 | 0.0052 | 0.0073 | 0.0095 | 80% |
| Zn–S | 2.347 | 1 | 0.0028 | 0.0031 | 0.0040 | 0.0054 | 0.0075 | 0.0098 | 80% |
| Zn–S | 2.350 | 1 | 0.0028 | 0.0031 | 0.0041 | 0.0054 | 0.0076 | 0.0099 | 79% |
| Zn–S | 2.350 | 1 | 0.0028 | 0.0031 | 0.0040 | 0.0054 | 0.0076 | 0.0098 | 77% |
| Zn–S | 2.367 | 1 | 0.0029 | 0.0032 | 0.0043 | 0.0057 | 0.0081 | 0.0106 | 76% |
| Zn–S | 2.370 | 1 | 0.0030 | 0.0033 | 0.0045 | 0.0060 | 0.0085 | 0.0111 | 81% |
| Zn–Cl | 2.287 | 1 | 0.0027 | 0.0029 | 0.0037 | 0.0049 | 0.0069 | 0.0089 | 87% |
| Zn–Cl | 2.288 | 1 | 0.0027 | 0.0029 | 0.0037 | 0.0049 | 0.0069 | 0.0090 | 85% |
| Zn–Cl | 2.289 | 1 | 0.0027 | 0.0029 | 0.0038 | 0.0050 | 0.0070 | 0.0091 | 87% |
| Zn–Cl | 2.297 | 1 | 0.0027 | 0.0029 | 0.0038 | 0.0051 | 0.0072 | 0.0094 | 83% |
| Zn–Cl | 2.306 | 1 | 0.0028 | 0.0030 | 0.0039 | 0.0053 | 0.0074 | 0.0097 | 85% |
| Zn–Cl | 2.318 | 1 | 0.0029 | 0.0031 | 0.0042 | 0.0056 | 0.0079 | 0.0104 | 82% |
| Zn–Cl | 2.319 | 1 | 0.0029 | 0.0031 | 0.0042 | 0.0056 | 0.0079 | 0.0103 | 84% |
| Zn–Cl | 2.320 | 1 | 0.0029 | 0.0032 | 0.0042 | 0.0057 | 0.0080 | 0.0105 | 82% |
| Zn–Cl | 2.320 | 1 | 0.0029 | 0.0032 | 0.0042 | 0.0057 | 0.0081 | 0.0105 | 82% |
| Zn–Cl | 2.322 | 1 | 0.0029 | 0.0032 | 0.0043 | 0.0058 | 0.0082 | 0.0107 | 82% |
| Zn–Cl | 2.350 | 1 | 0.0031 | 0.0035 | 0.0049 | 0.0066 | 0.0094 | 0.0123 | 82% |
| Zn–Cl | 2.354 | 1 | 0.0032 | 0.0036 | 0.0050 | 0.0068 | 0.0098 | 0.0128 | 81% |
| Zn–Se | 2.403 | 1 | 0.0021 | 0.0024 | 0.0033 | 0.0046 | 0.0065 | 0.0086 | 82% |
| Zn–Se | 2.405 | 1 | 0.0021 | 0.0024 | 0.0034 | 0.0046 | 0.0066 | 0.0087 | 82% |
| Zn–Se | 2.411 | 1 | 0.0022 | 0.0024 | 0.0034 | 0.0047 | 0.0068 | 0.0089 | 81% |
| Zn–Se | 2.413 | 1 | 0.0022 | 0.0024 | 0.0035 | 0.0048 | 0.0068 | 0.0090 | 81% |
| Zn–Se | 2.414 | 1 | 0.0021 | 0.0024 | 0.0034 | 0.0047 | 0.0067 | 0.0088 | 87% |
| Zn–Se | 2.423 | 1 | 0.0022 | 0.0024 | 0.0035 | 0.0047 | 0.0068 | 0.0089 | 83% |
| Zn–Se | 2.426 | 1 | 0.0022 | 0.0024 | 0.0034 | 0.0047 | 0.0068 | 0.0089 | 80% |
| Zn–Se | 2.427 | 1 | 0.0022 | 0.0025 | 0.0035 | 0.0048 | 0.0069 | 0.0091 | 82% |
| Zn–Se | 2.431 | 1 | 0.0022 | 0.0025 | 0.0035 | 0.0049 | 0.0070 | 0.0092 | 82% |
| Zn–Se | 2.436 | 1 | 0.0022 | 0.0025 | 0.0036 | 0.0050 | 0.0071 | 0.0094 | 81% |
| Zn–Se | 2.438 | 1 | 0.0023 | 0.0026 | 0.0038 | 0.0053 | 0.0076 | 0.0100 | 89% |
| Zn–Se | 2.438 | 1 | 0.0023 | 0.0026 | 0.0038 | 0.0053 | 0.0077 | 0.0101 | 89% |
| Zn–Se | 2.439 | 1 | 0.0022 | 0.0025 | 0.0036 | 0.0050 | 0.0072 | 0.0094 | 79% |
| Zn–Se | 2.447 | 1 | 0.0023 | 0.0026 | 0.0037 | 0.0051 | 0.0074 | 0.0097 | 82% |
| Zn–Se | 2.447 | 1 | 0.0023 | 0.0026 | 0.0037 | 0.0051 | 0.0074 | 0.0097 | 82% |
| Zn–Se | 2.457 | 1 | 0.0023 | 0.0027 | 0.0040 | 0.0056 | 0.0081 | 0.0106 | 83% |
| Zn–Se | 2.468 | 1 | 0.0024 | 0.0028 | 0.0041 | 0.0057 | 0.0082 | 0.0108 | 80% |
| Zn–Se | 2.470 | 1 | 0.0024 | 0.0028 | 0.0041 | 0.0057 | 0.0083 | 0.0109 | 80% |
| Zn–Se | 2.470 | 1 | 0.0024 | 0.0028 | 0.0041 | 0.0057 | 0.0083 | 0.0109 | 80% |
| Zn–Se | 2.472 | 1 | 0.0024 | 0.0028 | 0.0041 | 0.0058 | 0.0083 | 0.0110 | 79% |
| Sb–Se | 2.557 | 1 | 0.0015 | 0.0017 | 0.0023 | 0.0031 | 0.0044 | 0.0058 | 88% |
| Sb–Se | 2.558 | 1 | 0.0015 | 0.0017 | 0.0023 | 0.0031 | 0.0045 | 0.0058 | 88% |
| Sb–Se | 2.656 | 1 | 0.0019 | 0.0022 | 0.0033 | 0.0047 | 0.0068 | 0.0089 | 83% |
| Sb–Se | 2.658 | 1 | 0.0019 | 0.0022 | 0.0033 | 0.0047 | 0.0068 | 0.0090 | 83% |
| Sb–Se | 2.663 | 1 | 0.0019 | 0.0023 | 0.0034 | 0.0048 | 0.0070 | 0.0092 | 83% |
| Sb–Se | 2.664 | 1 | 0.0019 | 0.0023 | 0.0034 | 0.0048 | 0.0070 | 0.0092 | 83% |
| Sb–Se | 3.283 | 1 | 0.0033 | 0.0062 | 0.0113 | 0.0167 | 0.0248 | 0.0329 | 40% |
| Sb–Se | 3.293 | 1 | 0.0033 | 0.0062 | 0.0113 | 0.0166 | 0.0246 | 0.0327 | 40% |
| Sb–Se | 3.294 | 1 | 0.0034 | 0.0064 | 0.0117 | 0.0172 | 0.0255 | 0.0339 | 40% |
| Sb–Se | 3.304 | 1 | 0.0034 | 0.0065 | 0.0118 | 0.0173 | 0.0258 | 0.0343 | 38% |

Where a shell is narrow, a measurement sees its thermal σ² and the static variance of its lengths added together. By kind, and split at any gap of over 0.2 Å, these are:

| Pair | Contacts in the primitive cell | Mean length (Å) | Static variance (Å²) | Thermal σ² at 20 K (Å²) | At 300 K | Range of lengths (Å) | Range of σ² at 300 K |
| --- | --- | --- | --- | --- | --- | --- | --- |
| Zn–S | 8 | 2.347 | 0.0002 | 0.0028 | 0.0054 | 2.320 to 2.370 | 0.0048 to 0.0060 |
| Zn–Cl | 12 | 2.314 | 0.0005 | 0.0029 | 0.0056 | 2.287 to 2.354 | 0.0049 to 0.0068 |
| Zn–Se | 20 | 2.437 | 0.0005 | 0.0022 | 0.0051 | 2.403 to 2.472 | 0.0046 to 0.0058 |
| Sb–Se from 2.56 Å | 6 | 2.626 | 0.0024 | 0.0018 | 0.0042 | 2.557 to 2.664 | 0.0031 to 0.0048 |
| Sb–Se from 3.28 Å | 4 | 3.294 | 0.0001 | 0.0034 | 0.0169 | 3.283 to 3.304 | 0.0166 to 0.0173 |

### Pair distribution

Every pair within 13.5 Å adds a Gaussian of variance σ² at its distance. With ρᵢⱼ(r) the pairs of two elements per Å and per atom, each counted from both of its atoms, ρ the atoms per Å³ and w an element's weight, G(r) = Σ wᵢ·wⱼ·ρᵢⱼ(r)/(⟨w⟩²·r) − 4πr·ρ. Here ρ = 1/24.596. For X-rays w is taken as the atomic number, and for neutrons it is the natural element's scattering length in pymatgen's table. At 300 K, in 1/Å²:

| r (Å) | X-rays | neutrons |
| --- | --- | --- |
| 1.20 | −0.61 | −0.61 |
| 1.30 | −0.66 | −0.66 |
| 1.40 | −0.72 | −0.72 |
| 1.50 | −0.77 | −0.77 |
| 1.60 | −0.82 | −0.82 |
| 1.70 | −0.87 | −0.87 |
| 1.80 | −0.92 | −0.92 |
| 1.90 | −0.97 | −0.97 |
| 2.00 | −1.02 | −1.02 |
| 2.10 | −1.05 | −1.03 |
| 2.20 | −0.57 | −0.27 |
| 2.30 | 1.37 | 1.90 |
| 2.40 | 3.46 | 2.87 |
| 2.50 | 2.03 | 1.11 |
| 2.60 | 0.54 | −0.39 |
| 2.70 | −0.26 | −0.88 |
| 2.80 | −1.27 | −1.36 |
| 2.90 | −1.47 | −1.48 |
| 3.00 | −1.48 | −1.51 |
| 3.10 | −1.37 | −1.47 |
| 3.20 | −1.12 | −1.33 |
| 3.30 | −0.91 | −1.13 |
| 3.40 | −0.82 | −0.90 |
| 3.50 | −0.56 | −0.47 |
| 3.60 | −0.01 | 0.34 |
| 3.70 | 0.98 | 1.56 |
| 3.80 | 2.68 | 3.09 |
| 3.90 | 3.83 | 3.75 |
| 4.00 | 2.80 | 2.57 |
| 4.10 | 0.77 | 0.83 |
| 4.20 | −0.52 | −0.08 |
| 4.30 | −0.75 | −0.14 |
| 4.40 | −0.26 | 0.26 |
| 4.50 | 0.41 | 0.63 |
| 4.60 | 0.68 | 0.57 |
| 4.70 | 0.22 | 0.00 |
| 4.80 | −0.63 | −0.76 |
| 4.90 | −1.27 | −1.32 |
| 5.00 | −1.49 | −1.52 |
| 5.10 | −1.41 | −1.43 |
| 5.20 | −1.21 | −1.14 |
| 5.30 | −0.94 | −0.81 |
| 5.40 | −0.58 | −0.50 |
| 5.50 | −0.14 | −0.25 |
| 5.60 | 0.20 | −0.07 |
| 5.70 | 0.30 | 0.06 |
| 5.80 | 0.29 | 0.22 |
| 5.90 | 0.45 | 0.42 |
| 6.00 | 0.68 | 0.46 |
| 6.10 | 0.49 | 0.08 |
| 6.20 | −0.15 | −0.51 |
| 6.30 | −0.63 | −0.75 |
| 6.40 | −0.63 | −0.49 |
| 6.50 | −0.40 | −0.01 |
| 6.60 | −0.01 | 0.46 |
| 6.70 | 0.42 | 0.77 |
| 6.80 | 0.46 | 0.69 |
| 6.90 | −0.02 | 0.25 |
| 7.00 | −0.55 | −0.17 |
| 7.10 | −0.70 | −0.28 |
| 7.20 | −0.45 | −0.08 |
| 7.30 | 0.23 | 0.46 |
| 7.40 | 1.15 | 1.14 |
| 7.50 | 1.62 | 1.39 |
| 7.60 | 1.28 | 0.98 |
| 7.70 | 0.76 | 0.44 |
| 7.80 | 0.56 | 0.15 |
| 7.90 | 0.45 | −0.02 |
| 8.00 | 0.24 | −0.15 |

### Kinetic energies and isotopes

An atom's kinetic energy K is half of its share of every mode's energy, and its mean force constant is its mass times its mean square angular frequency. K exceeds the classical 3kT/2 by an amount that, when hot, goes as the force constant over the mass, so among one element's sites the stiffest draws the heavy isotopes most. Modes too soft to count elsewhere are given their classical energy here. For a nominal isotope one unit heavier than the element's mean mass m, whether or not it has one, ln β = (K/kT − 3/2)/(m + 1), to first order in the mass. For the first site below at 300 K that is (44.894/25.852 − 1.5)/(32.06 + 1) = 7.16×10⁻³. Between two phases at equilibrium the difference of their 1000 ln β is the vibrational part of the fractionation, per thousand. In the heaviest elements the nucleus's size matters more.

| Element | Atoms | Nearest neighbour (Å) | K at 20 K (meV) | K at 300 K | K at 600 K | Force constant (N/m) | 1000 ln β at 300 K | At 600 K |
| --- | --- | --- | --- | --- | --- | --- | --- | --- |
| S | 1 | 2.320 | 25.964 | 44.894 | 80.699 | 161 | 7.16 | 1.84 |
| S | 1 | 2.339 | 25.449 | 44.624 | 80.556 | 154 | 6.84 | 1.76 |
| Cl | 1 | 2.320 | 15.772 | 41.412 | 78.896 | 76 | 2.80 | 0.71 |
| Cl | 1 | 2.297 | 15.324 | 41.349 | 78.864 | 74 | 2.73 | 0.69 |
| Cl | 1 | 2.289 | 15.834 | 41.523 | 78.954 | 79 | 2.91 | 0.74 |
| Cl | 1 | 2.318 | 15.781 | 41.424 | 78.902 | 76 | 2.81 | 0.71 |
| Cl | 1 | 2.288 | 15.451 | 41.418 | 78.900 | 76 | 2.80 | 0.71 |
| Cl | 1 | 2.287 | 16.047 | 41.625 | 79.007 | 82 | 3.02 | 0.77 |
| Zn | 1 | 2.287 | 13.860 | 40.980 | 78.677 | 117 | 1.28 | 0.33 |
| Zn | 1 | 2.354 | 14.165 | 40.880 | 78.621 | 111 | 1.22 | 0.31 |
| Zn | 1 | 2.438 | 14.113 | 40.828 | 78.594 | 108 | 1.19 | 0.30 |
| Zn | 1 | 2.297 | 14.264 | 40.974 | 78.672 | 116 | 1.28 | 0.33 |
| Zn | 1 | 2.319 | 13.954 | 40.878 | 78.623 | 111 | 1.22 | 0.31 |
| Zn | 1 | 2.289 | 13.877 | 40.941 | 78.655 | 115 | 1.26 | 0.32 |
| Zn | 1 | 2.350 | 13.992 | 40.848 | 78.605 | 109 | 1.21 | 0.31 |
| Zn | 1 | 2.438 | 14.136 | 40.834 | 78.597 | 108 | 1.20 | 0.30 |
| Zn | 1 | 2.288 | 14.609 | 41.068 | 78.720 | 121 | 1.33 | 0.34 |
| Zn | 1 | 2.306 | 14.339 | 40.990 | 78.680 | 117 | 1.29 | 0.33 |
| Se | 1 | 2.405 | 13.780 | 40.789 | 78.575 | 128 | 0.97 | 0.25 |
| Se | 1 | 2.470 | 14.301 | 40.862 | 78.611 | 133 | 1.01 | 0.26 |
| Se | 1 | 2.426 | 15.621 | 41.219 | 78.793 | 156 | 1.18 | 0.30 |
| Se | 1 | 2.447 | 13.832 | 40.692 | 78.523 | 122 | 0.93 | 0.23 |
| Se | 1 | 2.403 | 13.749 | 40.788 | 78.574 | 128 | 0.97 | 0.25 |
| Se | 1 | 2.414 | 15.858 | 41.326 | 78.848 | 163 | 1.23 | 0.31 |
| Se | 1 | 2.468 | 14.313 | 40.864 | 78.612 | 133 | 1.01 | 0.26 |
| Se | 1 | 2.447 | 13.819 | 40.688 | 78.521 | 121 | 0.92 | 0.23 |
| Sb | 1 | 2.558 | 11.195 | 40.197 | 78.274 | 139 | 0.45 | 0.11 |
| Sb | 1 | 2.557 | 11.282 | 40.219 | 78.285 | 141 | 0.45 | 0.11 |

## Ordering F3-6

The phonons are the learned potential's, from a supercell of 1736 atoms and a mesh of 10×10×6 wave vectors. Distances are those of its static structure, with no thermal expansion.

### Near contacts

Each row is a set of contacts that symmetry makes equal, in the first shell of its two elements. Two elements are listed if their shortest distance is within 1.25 times the larger of their nearest-neighbour distances. A shell ends at the widest gap in their distances that begins within 1.35 times the shortest. σ² is in Å². The last column is the share of the two atoms' separate motion at 300 K that their moving together removes.

| Pair | Length (Å) | In the primitive cell | σ² at 20 K | σ² at 100 K | σ² at 200 K | σ² at 300 K | σ² at 450 K | σ² at 600 K | Correlation |
| --- | --- | --- | --- | --- | --- | --- | --- | --- | --- |
| Zn–S | 2.299 | 1 | 0.0026 | 0.0028 | 0.0035 | 0.0045 | 0.0063 | 0.0082 | 82% |
| Zn–S | 2.308 | 1 | 0.0026 | 0.0028 | 0.0036 | 0.0047 | 0.0066 | 0.0085 | 81% |
| Zn–S | 2.330 | 1 | 0.0028 | 0.0030 | 0.0039 | 0.0052 | 0.0073 | 0.0095 | 88% |
| Zn–S | 2.342 | 1 | 0.0028 | 0.0030 | 0.0040 | 0.0053 | 0.0074 | 0.0096 | 80% |
| Zn–S | 2.342 | 1 | 0.0028 | 0.0030 | 0.0040 | 0.0053 | 0.0074 | 0.0097 | 80% |
| Zn–S | 2.343 | 1 | 0.0028 | 0.0030 | 0.0040 | 0.0052 | 0.0074 | 0.0096 | 79% |
| Zn–S | 2.375 | 1 | 0.0030 | 0.0033 | 0.0045 | 0.0061 | 0.0086 | 0.0112 | 81% |
| Zn–Cl | 2.287 | 1 | 0.0027 | 0.0029 | 0.0037 | 0.0049 | 0.0069 | 0.0090 | 85% |
| Zn–Cl | 2.287 | 1 | 0.0027 | 0.0029 | 0.0037 | 0.0049 | 0.0069 | 0.0090 | 87% |
| Zn–Cl | 2.289 | 1 | 0.0027 | 0.0029 | 0.0037 | 0.0049 | 0.0069 | 0.0090 | 87% |
| Zn–Cl | 2.296 | 1 | 0.0028 | 0.0029 | 0.0039 | 0.0051 | 0.0072 | 0.0094 | 84% |
| Zn–Cl | 2.308 | 1 | 0.0028 | 0.0030 | 0.0040 | 0.0053 | 0.0075 | 0.0098 | 85% |
| Zn–Cl | 2.315 | 1 | 0.0029 | 0.0031 | 0.0041 | 0.0055 | 0.0078 | 0.0101 | 85% |
| Zn–Cl | 2.316 | 1 | 0.0029 | 0.0031 | 0.0042 | 0.0056 | 0.0079 | 0.0103 | 83% |
| Zn–Cl | 2.317 | 1 | 0.0029 | 0.0031 | 0.0042 | 0.0056 | 0.0080 | 0.0104 | 82% |
| Zn–Cl | 2.318 | 1 | 0.0029 | 0.0032 | 0.0042 | 0.0057 | 0.0080 | 0.0105 | 82% |
| Zn–Cl | 2.320 | 1 | 0.0029 | 0.0032 | 0.0043 | 0.0057 | 0.0081 | 0.0106 | 82% |
| Zn–Cl | 2.354 | 1 | 0.0032 | 0.0035 | 0.0049 | 0.0067 | 0.0095 | 0.0125 | 81% |
| Zn–Cl | 2.360 | 1 | 0.0032 | 0.0036 | 0.0051 | 0.0070 | 0.0100 | 0.0131 | 81% |
| Zn–Se | 2.414 | 1 | 0.0022 | 0.0024 | 0.0035 | 0.0048 | 0.0068 | 0.0090 | 81% |
| Zn–Se | 2.415 | 1 | 0.0021 | 0.0024 | 0.0034 | 0.0047 | 0.0067 | 0.0088 | 87% |
| Zn–Se | 2.417 | 1 | 0.0021 | 0.0024 | 0.0034 | 0.0047 | 0.0067 | 0.0088 | 84% |
| Zn–Se | 2.418 | 1 | 0.0022 | 0.0024 | 0.0035 | 0.0048 | 0.0069 | 0.0090 | 87% |
| Zn–Se | 2.418 | 1 | 0.0021 | 0.0024 | 0.0034 | 0.0047 | 0.0067 | 0.0088 | 84% |
| Zn–Se | 2.421 | 1 | 0.0021 | 0.0024 | 0.0034 | 0.0047 | 0.0067 | 0.0088 | 81% |
| Zn–Se | 2.422 | 1 | 0.0022 | 0.0025 | 0.0036 | 0.0049 | 0.0071 | 0.0093 | 80% |
| Zn–Se | 2.427 | 1 | 0.0022 | 0.0025 | 0.0035 | 0.0048 | 0.0070 | 0.0091 | 83% |
| Zn–Se | 2.428 | 1 | 0.0022 | 0.0025 | 0.0035 | 0.0048 | 0.0070 | 0.0091 | 83% |
| Zn–Se | 2.429 | 1 | 0.0022 | 0.0025 | 0.0035 | 0.0048 | 0.0070 | 0.0091 | 82% |
| Zn–Se | 2.430 | 1 | 0.0022 | 0.0025 | 0.0035 | 0.0049 | 0.0070 | 0.0092 | 82% |
| Zn–Se | 2.438 | 1 | 0.0023 | 0.0026 | 0.0038 | 0.0053 | 0.0076 | 0.0100 | 89% |
| Zn–Se | 2.451 | 1 | 0.0023 | 0.0026 | 0.0038 | 0.0053 | 0.0076 | 0.0100 | 79% |
| Zn–Se | 2.452 | 1 | 0.0023 | 0.0026 | 0.0038 | 0.0053 | 0.0076 | 0.0100 | 82% |
| Zn–Se | 2.453 | 1 | 0.0023 | 0.0026 | 0.0039 | 0.0053 | 0.0077 | 0.0101 | 79% |
| Zn–Se | 2.459 | 1 | 0.0023 | 0.0027 | 0.0040 | 0.0056 | 0.0081 | 0.0106 | 83% |
| Zn–Se | 2.464 | 1 | 0.0023 | 0.0027 | 0.0040 | 0.0055 | 0.0079 | 0.0104 | 80% |
| Zn–Se | 2.469 | 1 | 0.0024 | 0.0028 | 0.0041 | 0.0057 | 0.0082 | 0.0108 | 80% |
| Zn–Se | 2.471 | 1 | 0.0024 | 0.0028 | 0.0041 | 0.0057 | 0.0083 | 0.0109 | 79% |
| Zn–Se | 2.475 | 1 | 0.0024 | 0.0028 | 0.0042 | 0.0058 | 0.0084 | 0.0111 | 79% |
| Zn–Se | 2.477 | 1 | 0.0024 | 0.0028 | 0.0042 | 0.0059 | 0.0085 | 0.0112 | 79% |
| Sb–Se | 2.560 | 1 | 0.0015 | 0.0017 | 0.0023 | 0.0032 | 0.0045 | 0.0059 | 88% |
| Sb–Se | 2.560 | 1 | 0.0015 | 0.0017 | 0.0023 | 0.0031 | 0.0045 | 0.0059 | 88% |
| Sb–Se | 2.652 | 1 | 0.0018 | 0.0021 | 0.0032 | 0.0044 | 0.0064 | 0.0084 | 84% |
| Sb–Se | 2.657 | 1 | 0.0018 | 0.0022 | 0.0032 | 0.0045 | 0.0065 | 0.0086 | 84% |
| Sb–Se | 2.663 | 1 | 0.0019 | 0.0023 | 0.0035 | 0.0048 | 0.0070 | 0.0093 | 82% |
| Sb–Se | 2.669 | 1 | 0.0019 | 0.0023 | 0.0035 | 0.0050 | 0.0072 | 0.0095 | 82% |
| Sb–Se | 3.254 | 1 | 0.0033 | 0.0060 | 0.0108 | 0.0158 | 0.0235 | 0.0312 | 44% |
| Sb–Se | 3.261 | 1 | 0.0033 | 0.0060 | 0.0108 | 0.0158 | 0.0235 | 0.0312 | 43% |

Where a shell is narrow, a measurement sees its thermal σ² and the static variance of its lengths added together. By kind, and split at any gap of over 0.2 Å, these are:

| Pair | Contacts in the primitive cell | Mean length (Å) | Static variance (Å²) | Thermal σ² at 20 K (Å²) | At 300 K | Range of lengths (Å) | Range of σ² at 300 K |
| --- | --- | --- | --- | --- | --- | --- | --- |
| Zn–S | 7 | 2.334 | 0.0005 | 0.0028 | 0.0052 | 2.299 to 2.375 | 0.0045 to 0.0061 |
| Zn–Cl | 12 | 2.314 | 0.0005 | 0.0029 | 0.0056 | 2.287 to 2.360 | 0.0049 to 0.0070 |
| Zn–Se | 21 | 2.440 | 0.0005 | 0.0023 | 0.0051 | 2.414 to 2.477 | 0.0047 to 0.0059 |
| Sb–Se from 2.56 Å | 6 | 2.627 | 0.0023 | 0.0018 | 0.0042 | 2.560 to 2.669 | 0.0031 to 0.0050 |
| Sb–Se from 3.25 Å | 2 | 3.258 | 0.0000 | 0.0033 | 0.0158 | 3.254 to 3.261 | 0.0158 to 0.0158 |

### Pair distribution

Every pair within 13.5 Å adds a Gaussian of variance σ² at its distance. With ρᵢⱼ(r) the pairs of two elements per Å and per atom, each counted from both of its atoms, ρ the atoms per Å³ and w an element's weight, G(r) = Σ wᵢ·wⱼ·ρᵢⱼ(r)/(⟨w⟩²·r) − 4πr·ρ. Here ρ = 1/24.739. For X-rays w is taken as the atomic number, and for neutrons it is the natural element's scattering length in pymatgen's table. At 300 K, in 1/Å²:

| r (Å) | X-rays | neutrons |
| --- | --- | --- |
| 1.20 | −0.61 | −0.61 |
| 1.30 | −0.66 | −0.66 |
| 1.40 | −0.71 | −0.71 |
| 1.50 | −0.76 | −0.76 |
| 1.60 | −0.81 | −0.81 |
| 1.70 | −0.86 | −0.86 |
| 1.80 | −0.91 | −0.91 |
| 1.90 | −0.97 | −0.97 |
| 2.00 | −1.02 | −1.02 |
| 2.10 | −1.04 | −1.02 |
| 2.20 | −0.53 | −0.24 |
| 2.30 | 1.32 | 1.87 |
| 2.40 | 3.40 | 2.85 |
| 2.50 | 2.21 | 1.26 |
| 2.60 | 0.62 | −0.33 |
| 2.70 | −0.25 | −0.87 |
| 2.80 | −1.26 | −1.35 |
| 2.90 | −1.46 | −1.47 |
| 3.00 | −1.47 | −1.50 |
| 3.10 | −1.36 | −1.46 |
| 3.20 | −1.16 | −1.34 |
| 3.30 | −1.04 | −1.18 |
| 3.40 | −0.97 | −0.99 |
| 3.50 | −0.71 | −0.60 |
| 3.60 | −0.14 | 0.22 |
| 3.70 | 1.00 | 1.62 |
| 3.80 | 2.78 | 3.27 |
| 3.90 | 3.81 | 3.81 |
| 4.00 | 2.73 | 2.49 |
| 4.10 | 0.77 | 0.74 |
| 4.20 | −0.47 | −0.12 |
| 4.30 | −0.72 | −0.13 |
| 4.40 | −0.25 | 0.30 |
| 4.50 | 0.47 | 0.77 |
| 4.60 | 0.77 | 0.77 |
| 4.70 | 0.26 | 0.13 |
| 4.80 | −0.66 | −0.74 |
| 4.90 | −1.32 | −1.37 |
| 5.00 | −1.52 | −1.60 |
| 5.10 | −1.40 | −1.48 |
| 5.20 | −1.16 | −1.16 |
| 5.30 | −0.88 | −0.79 |
| 5.40 | −0.57 | −0.47 |
| 5.50 | −0.26 | −0.26 |
| 5.60 | −0.03 | −0.15 |
| 5.70 | 0.15 | −0.02 |
| 5.80 | 0.36 | 0.25 |
| 5.90 | 0.62 | 0.55 |
| 6.00 | 0.71 | 0.50 |
| 6.10 | 0.31 | −0.04 |
| 6.20 | −0.39 | −0.72 |
| 6.30 | −0.75 | −0.93 |
| 6.40 | −0.55 | −0.52 |
| 6.50 | −0.13 | 0.14 |
| 6.60 | 0.30 | 0.73 |
| 6.70 | 0.62 | 0.99 |
| 6.80 | 0.50 | 0.74 |
| 6.90 | −0.08 | 0.17 |
| 7.00 | −0.64 | −0.26 |
| 7.10 | −0.84 | −0.38 |
| 7.20 | −0.71 | −0.25 |
| 7.30 | −0.23 | 0.12 |
| 7.40 | 0.62 | 0.73 |
| 7.50 | 1.39 | 1.24 |
| 7.60 | 1.48 | 1.21 |
| 7.70 | 1.10 | 0.79 |
| 7.80 | 0.73 | 0.36 |
| 7.90 | 0.50 | 0.05 |
| 8.00 | 0.44 | −0.05 |

### Kinetic energies and isotopes

An atom's kinetic energy K is half of its share of every mode's energy, and its mean force constant is its mass times its mean square angular frequency. K exceeds the classical 3kT/2 by an amount that, when hot, goes as the force constant over the mass, so among one element's sites the stiffest draws the heavy isotopes most. Modes too soft to count elsewhere are given their classical energy here. For a nominal isotope one unit heavier than the element's mean mass m, whether or not it has one, ln β = (K/kT − 3/2)/(m + 1), to first order in the mass. For the first site below at 300 K that is (43.915/25.852 − 1.5)/(32.06 + 1) = 6.01×10⁻³. Between two phases at equilibrium the difference of their 1000 ln β is the vibrational part of the fractionation, per thousand. In the heaviest elements the nucleus's size matters more.

| Element | Atoms | Nearest neighbour (Å) | K at 20 K (meV) | K at 300 K | K at 600 K | Force constant (N/m) | 1000 ln β at 300 K | At 600 K |
| --- | --- | --- | --- | --- | --- | --- | --- | --- |
| S | 1 | 2.299 | 23.022 | 43.915 | 80.196 | 135 | 6.01 | 1.54 |
| S | 1 | 2.342 | 25.496 | 44.647 | 80.568 | 154 | 6.87 | 1.76 |
| Cl | 1 | 2.318 | 15.771 | 41.418 | 78.899 | 76 | 2.80 | 0.71 |
| Cl | 1 | 2.296 | 15.204 | 41.318 | 78.848 | 73 | 2.70 | 0.69 |
| Cl | 1 | 2.289 | 15.933 | 41.581 | 78.984 | 81 | 2.97 | 0.76 |
| Cl | 1 | 2.316 | 15.778 | 41.431 | 78.906 | 76 | 2.82 | 0.72 |
| Cl | 1 | 2.287 | 15.369 | 41.400 | 78.891 | 75 | 2.78 | 0.71 |
| Cl | 1 | 2.287 | 15.860 | 41.555 | 78.971 | 80 | 2.95 | 0.75 |
| Zn | 1 | 2.287 | 13.942 | 40.963 | 78.666 | 116 | 1.27 | 0.32 |
| Zn | 1 | 2.299 | 14.050 | 40.888 | 78.627 | 112 | 1.23 | 0.31 |
| Zn | 1 | 2.330 | 13.945 | 40.820 | 78.591 | 108 | 1.19 | 0.30 |
| Zn | 1 | 2.296 | 14.489 | 41.015 | 78.692 | 118 | 1.30 | 0.33 |
| Zn | 1 | 2.308 | 14.201 | 40.943 | 78.655 | 115 | 1.26 | 0.32 |
| Zn | 1 | 2.289 | 13.874 | 40.942 | 78.656 | 115 | 1.26 | 0.32 |
| Zn | 1 | 2.308 | 13.884 | 40.852 | 78.609 | 110 | 1.21 | 0.31 |
| Zn | 1 | 2.438 | 14.089 | 40.820 | 78.589 | 108 | 1.19 | 0.30 |
| Zn | 1 | 2.287 | 14.842 | 41.109 | 78.739 | 123 | 1.36 | 0.34 |
| Zn | 1 | 2.315 | 14.145 | 40.923 | 78.645 | 113 | 1.25 | 0.32 |
| Se | 1 | 2.415 | 15.819 | 41.309 | 78.839 | 161 | 1.22 | 0.31 |
| Se | 1 | 2.471 | 14.215 | 40.836 | 78.598 | 131 | 1.00 | 0.25 |
| Se | 1 | 2.421 | 15.650 | 41.230 | 78.799 | 156 | 1.19 | 0.30 |
| Se | 1 | 2.464 | 13.732 | 40.680 | 78.517 | 121 | 0.92 | 0.23 |
| Se | 1 | 2.414 | 13.789 | 40.779 | 78.570 | 127 | 0.97 | 0.25 |
| Se | 1 | 2.417 | 15.803 | 41.304 | 78.837 | 161 | 1.22 | 0.31 |
| Se | 1 | 2.469 | 14.222 | 40.837 | 78.598 | 131 | 1.00 | 0.25 |
| Se | 1 | 2.452 | 13.720 | 40.656 | 78.505 | 119 | 0.91 | 0.23 |
| Sb | 1 | 2.560 | 11.284 | 40.216 | 78.283 | 141 | 0.45 | 0.11 |
| Sb | 1 | 2.560 | 11.364 | 40.235 | 78.293 | 143 | 0.46 | 0.12 |

## Limits

As a test, six supercells were drawn from the harmonic phonons' own distribution of displacements, with zero-point motion. This is the rms force that the harmonic constants miss in them, as a share of the whole, at the first of 100, 300 and 600 K where it passes 40%. The test's supercell is smaller than the phonons', and has harmonic constants of its own. A large share need not shift an element's mean frequency much.

| T (K) | All atoms of ordering F3-1 | S | Cl | Zn | Se | Sb |
| --- | --- | --- | --- | --- | --- | --- |
| 600 | 35% | 29% | 41% | 37% | 30% | 29% |

| T (K) | All atoms of ordering F3-2 | S | Cl | Zn | Se | Sb |
| --- | --- | --- | --- | --- | --- | --- |
| 600 | 34% | 29% | 41% | 37% | 29% | 29% |

| T (K) | All atoms of ordering F3-6 | S | Cl | Zn | Se | Sb |
| --- | --- | --- | --- | --- | --- | --- |
| 600 | 34% | 29% | 42% | 37% | 29% | 27% |

The motion is harmonic, so the peaks are symmetric. These values have no error bar of their own. For Cl in ordering F3-1 41% of the rms force isn't harmonic at 600 K, so that element's motion is rough from there. For Cl in ordering F3-2 41% of the rms force isn't harmonic at 600 K, so that element's motion is rough from there. For Cl in ordering F3-6 42% of the rms force isn't harmonic at 600 K, so that element's motion is rough from there. No separate long-range electric term is added to the phonons, so the splitting of longitudinal from transverse optical modes is missing at Γ and rough near it.
